# Local structure and the atoms' vibrations: EuAs3W3O18, polymorph S2

The nominal charges in EuAs3W3O18 are Eu +3, As +5, W +6 and O -2.

The phonons here are calculated in the learned interatomic potential that was used for the structure search.

Total scattering and X-ray absorption fine structure see distances between atoms, blurred by vibration. Neighbours tend to move together, so the blur is less than their separate motions would give. For two atoms joined by the unit vector d, the mean square relative displacement is σ² = d·U₁·d + d·U₂·d − 2⟨(d·u₁)(d·u₂)⟩, where U is an atom's own mean square displacement and the last term is summed over all the phonons with their phases.

## Polymorph S2

The phonons are the learned potential's, from a supercell of 3350 atoms and a mesh of 10×8×4 wave vectors. Distances are those of its static structure, with no thermal expansion.

### Near contacts

Each row is a set of contacts that symmetry makes equal, in the first shell of its two elements. Two elements are listed if their shortest distance is within 1.25 times the larger of their nearest-neighbour distances. A shell ends at the widest gap in their distances that begins within 1.35 times the shortest. σ² is in Å². The last column is the share of the two atoms' separate motion at 300 K that their moving together removes.

| Pair | Length (Å) | In the primitive cell | σ² at 20 K | σ² at 100 K | σ² at 200 K | σ² at 300 K | σ² at 450 K | σ² at 600 K | Correlation |
| --- | --- | --- | --- | --- | --- | --- | --- | --- | --- |
| As–O | 1.628 | 2 | 0.0013 | 0.0013 | 0.0013 | 0.0014 | 0.0015 | 0.0017 | 88% |
| As–O | 1.639 | 2 | 0.0014 | 0.0014 | 0.0014 | 0.0014 | 0.0016 | 0.0018 | 88% |
| As–O | 1.658 | 2 | 0.0014 | 0.0014 | 0.0015 | 0.0015 | 0.0017 | 0.0020 | 81% |
| As–O | 1.669 | 2 | 0.0015 | 0.0015 | 0.0015 | 0.0016 | 0.0018 | 0.0021 | 83% |
| As–O | 1.671 | 2 | 0.0015 | 0.0015 | 0.0016 | 0.0016 | 0.0018 | 0.0021 | 83% |
| As–O | 1.683 | 2 | 0.0016 | 0.0016 | 0.0016 | 0.0017 | 0.0019 | 0.0022 | 85% |
| As–O | 1.686 | 2 | 0.0015 | 0.0015 | 0.0016 | 0.0017 | 0.0019 | 0.0022 | 84% |
| As–O | 1.689 | 2 | 0.0016 | 0.0016 | 0.0016 | 0.0017 | 0.0020 | 0.0023 | 82% |
| As–O | 1.693 | 2 | 0.0016 | 0.0016 | 0.0016 | 0.0017 | 0.0020 | 0.0023 | 88% |
| As–O | 1.696 | 2 | 0.0016 | 0.0016 | 0.0017 | 0.0018 | 0.0020 | 0.0023 | 84% |
| As–O | 1.708 | 2 | 0.0017 | 0.0017 | 0.0017 | 0.0018 | 0.0021 | 0.0025 | 84% |
| As–O | 1.714 | 2 | 0.0017 | 0.0017 | 0.0017 | 0.0018 | 0.0021 | 0.0025 | 85% |
| Eu–O | 2.246 | 2 | 0.0023 | 0.0025 | 0.0030 | 0.0038 | 0.0050 | 0.0064 | 65% |
| Eu–O | 2.258 | 2 | 0.0024 | 0.0026 | 0.0031 | 0.0039 | 0.0053 | 0.0067 | 63% |
| Eu–O | 2.449 | 2 | 0.0028 | 0.0034 | 0.0047 | 0.0063 | 0.0088 | 0.0114 | 47% |
| Eu–O | 2.464 | 2 | 0.0029 | 0.0037 | 0.0055 | 0.0074 | 0.0105 | 0.0137 | 41% |
| Eu–O | 2.479 | 2 | 0.0031 | 0.0039 | 0.0058 | 0.0079 | 0.0112 | 0.0146 | 38% |
| Eu–O | 2.483 | 2 | 0.0032 | 0.0038 | 0.0054 | 0.0072 | 0.0102 | 0.0133 | 45% |
| Eu–O | 2.519 | 2 | 0.0033 | 0.0042 | 0.0062 | 0.0086 | 0.0122 | 0.0160 | 34% |
| Eu–O | 2.553 | 2 | 0.0035 | 0.0045 | 0.0068 | 0.0094 | 0.0134 | 0.0176 | 29% |
| W–O | 1.732 | 2 | 0.0012 | 0.0012 | 0.0013 | 0.0013 | 0.0014 | 0.0016 | 89% |
| W–O | 1.735 | 2 | 0.0013 | 0.0013 | 0.0013 | 0.0013 | 0.0014 | 0.0016 | 88% |
| W–O | 1.737 | 2 | 0.0013 | 0.0013 | 0.0013 | 0.0013 | 0.0014 | 0.0016 | 87% |
| W–O | 1.739 | 2 | 0.0013 | 0.0013 | 0.0013 | 0.0013 | 0.0015 | 0.0017 | 86% |
| W–O | 1.742 | 2 | 0.0013 | 0.0013 | 0.0013 | 0.0013 | 0.0015 | 0.0017 | 88% |
| W–O | 1.743 | 2 | 0.0013 | 0.0013 | 0.0013 | 0.0013 | 0.0015 | 0.0017 | 88% |
| W–O | 1.921 | 2 | 0.0018 | 0.0018 | 0.0020 | 0.0022 | 0.0027 | 0.0033 | 73% |
| W–O | 1.929 | 2 | 0.0017 | 0.0018 | 0.0020 | 0.0023 | 0.0029 | 0.0035 | 72% |
| W–O | 1.932 | 2 | 0.0016 | 0.0017 | 0.0019 | 0.0022 | 0.0027 | 0.0033 | 71% |
| W–O | 1.954 | 2 | 0.0019 | 0.0019 | 0.0021 | 0.0025 | 0.0031 | 0.0039 | 72% |
| W–O | 1.970 | 2 | 0.0019 | 0.0019 | 0.0021 | 0.0025 | 0.0031 | 0.0038 | 70% |
| W–O | 1.972 | 2 | 0.0019 | 0.0020 | 0.0022 | 0.0026 | 0.0032 | 0.0040 | 69% |
| W–O | 2.014 | 2 | 0.0020 | 0.0021 | 0.0024 | 0.0028 | 0.0037 | 0.0046 | 71% |
| W–O | 2.051 | 2 | 0.0021 | 0.0022 | 0.0026 | 0.0031 | 0.0041 | 0.0051 | 71% |
| W–O | 2.191 | 2 | 0.0027 | 0.0029 | 0.0036 | 0.0045 | 0.0060 | 0.0077 | 55% |
| W–O | 2.251 | 2 | 0.0033 | 0.0036 | 0.0047 | 0.0061 | 0.0085 | 0.0109 | 50% |
| W–O | 2.274 | 2 | 0.0024 | 0.0029 | 0.0041 | 0.0055 | 0.0077 | 0.0100 | 49% |
| W–O | 2.313 | 2 | 0.0029 | 0.0035 | 0.0049 | 0.0066 | 0.0092 | 0.0119 | 45% |

Where a shell is narrow, a measurement sees its thermal σ² and the static variance of its lengths added together. By kind, and split at any gap of over 0.2 Å, these are:

| Pair | Contacts in the primitive cell | Mean length (Å) | Static variance (Å²) | Thermal σ² at 20 K (Å²) | At 300 K | Range of lengths (Å) | Range of σ² at 300 K |
| --- | --- | --- | --- | --- | --- | --- | --- |
| As–O | 24 | 1.678 | 0.0006 | 0.0015 | 0.0017 | 1.628 to 1.714 | 0.0014 to 0.0018 |
| Eu–O | 16 | 2.431 | 0.0117 | 0.0029 | 0.0068 | 2.246 to 2.553 | 0.0038 to 0.0094 |
| W–O | 36 | 1.956 | 0.0373 | 0.0019 | 0.0028 | 1.732 to 2.313 | 0.0013 to 0.0066 |

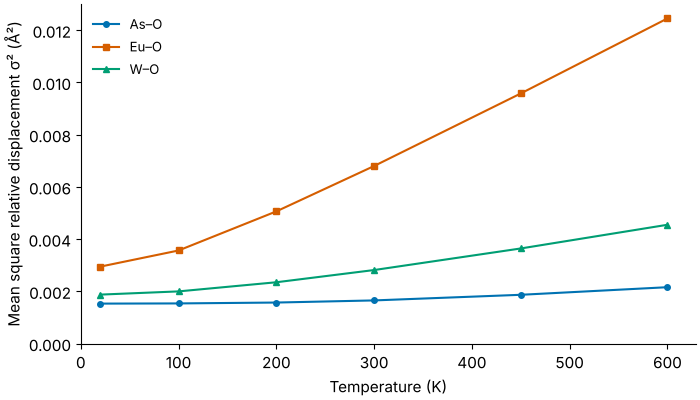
The mean σ² of each kind of near contact in S2. A stiff bond has a small value that rises slowly.

### Pair distribution

Every pair within 13.5 Å adds a Gaussian of variance σ² at its distance. With ρᵢⱼ(r) the pairs of two elements per Å and per atom, each counted from both of its atoms, ρ the atoms per Å³ and w an element's weight, G(r) = Σ wᵢ·wⱼ·ρᵢⱼ(r)/(⟨w⟩²·r) − 4πr·ρ. Here ρ = 1/13.123. For X-rays w is taken as the atomic number, and for neutrons it is the natural element's scattering length in pymatgen's table. At 300 K, in 1/Å²:

| r (Å) | X-rays | neutrons |
| --- | --- | --- |
| 1.20 | −1.15 | −1.15 |
| 1.30 | −1.24 | −1.24 |
| 1.40 | −1.34 | −1.34 |
| 1.50 | −1.43 | −1.43 |
| 1.60 | −0.72 | 0.01 |
| 1.70 | 3.25 | 4.58 |
| 1.80 | −0.66 | −0.94 |
| 1.90 | 0.01 | −0.68 |
| 2.00 | 0.13 | −0.64 |
| 2.10 | −1.42 | −1.63 |
| 2.20 | −0.99 | −1.23 |
| 2.30 | −0.98 | −1.20 |
| 2.40 | −1.38 | −1.24 |
| 2.50 | −1.29 | −0.28 |
| 2.60 | −1.54 | 1.30 |
| 2.70 | −1.60 | 3.46 |
| 2.80 | −1.83 | 2.95 |
| 2.90 | −1.96 | 0.64 |
| 3.00 | −1.14 | −0.05 |
| 3.10 | −2.14 | −0.35 |
| 3.20 | −1.90 | −0.58 |
| 3.30 | 0.54 | −0.53 |
| 3.40 | −0.24 | −0.91 |
| 3.50 | 1.72 | −0.71 |
| 3.60 | −0.05 | −0.87 |
| 3.70 | 0.01 | −0.48 |
| 3.80 | −0.43 | −0.58 |
| 3.90 | 0.00 | −0.72 |
| 4.00 | 3.35 | −0.14 |
| 4.10 | 5.51 | 0.70 |
| 4.20 | 4.48 | 0.98 |
| 4.30 | 3.04 | 0.82 |
| 4.40 | 1.36 | 0.41 |
| 4.50 | 0.85 | 0.35 |
| 4.60 | 0.67 | 0.34 |
| 4.70 | 1.04 | 0.26 |
| 4.80 | −0.06 | 0.18 |
| 4.90 | −1.71 | 0.50 |
| 5.00 | −2.39 | 0.67 |
| 5.10 | −2.03 | 0.41 |
| 5.20 | 0.42 | 0.01 |
| 5.30 | −0.04 | −0.31 |
| 5.40 | −2.69 | −0.60 |
| 5.50 | −3.31 | −0.92 |
| 5.60 | −3.40 | −1.17 |
| 5.70 | −2.70 | −1.04 |
| 5.80 | −1.85 | −0.81 |
| 5.90 | −0.82 | −0.66 |
| 6.00 | 0.67 | −0.36 |
| 6.10 | 1.67 | 0.00 |
| 6.20 | 1.40 | 0.24 |
| 6.30 | 0.50 | 0.41 |
| 6.40 | 1.65 | 0.62 |
| 6.50 | 0.24 | 0.00 |
| 6.60 | −1.15 | −0.47 |
| 6.70 | −1.16 | −0.46 |
| 6.80 | −1.25 | −0.63 |
| 6.90 | −2.30 | −1.06 |
| 7.00 | −2.55 | −1.17 |
| 7.10 | −1.23 | −0.62 |
| 7.20 | 1.73 | 0.55 |
| 7.30 | 4.70 | 1.85 |
| 7.40 | 7.42 | 2.71 |
| 7.50 | 6.19 | 2.39 |
| 7.60 | 4.48 | 1.67 |
| 7.70 | 2.19 | 0.76 |
| 7.80 | −0.67 | −0.17 |
| 7.90 | −1.56 | −0.47 |
| 8.00 | −1.28 | −0.45 |

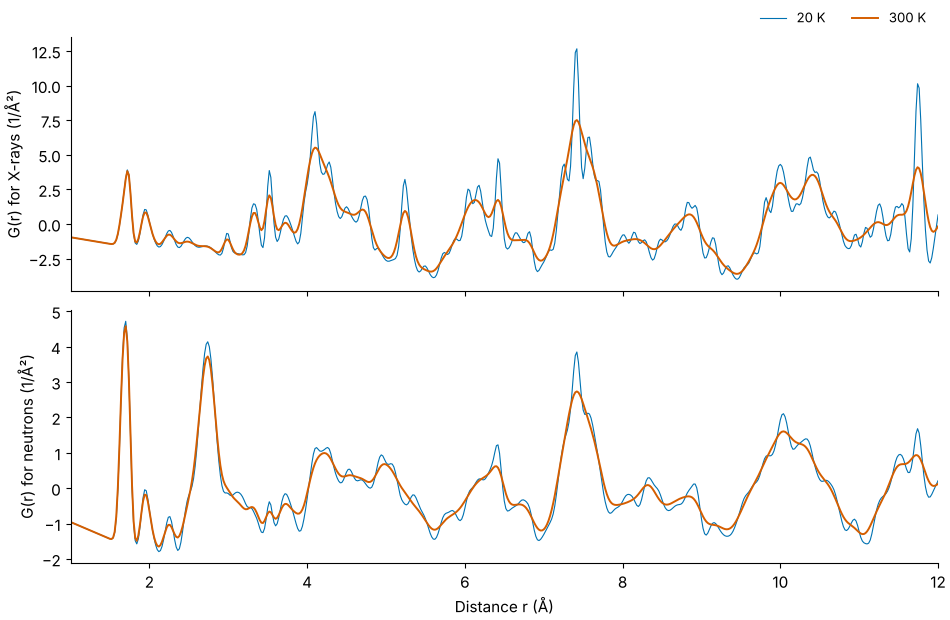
The reduced pair distribution function of S2 at 20 and 300 K, weighted for X-rays and for neutrons. The peaks' widths come from harmonic vibration alone, with no instrument's blur.

### Kinetic energies and isotopes

An atom's kinetic energy K is half of its share of every mode's energy, and its mean force constant is its mass times its mean square angular frequency. K exceeds the classical 3kT/2 by an amount that, when hot, goes as the force constant over the mass, so among one element's sites the stiffest draws the heavy isotopes most. Modes too soft to count elsewhere are given their classical energy here. For a nominal isotope one unit heavier than the element's mean mass m, whether or not it has one, ln β = (K/kT − 3/2)/(m + 1), to first order in the mass. For the first site below at 300 K that is (60.272/25.852 − 1.5)/(16.00 + 1) = 48.91×10⁻³. Between two phases at equilibrium the difference of their 1000 ln β is the vibrational part of the fractionation, per thousand. In the heaviest elements the nucleus's size matters more.

| Element | Atoms | Nearest neighbour (Å) | K at 20 K (meV) | K at 300 K | K at 600 K | Force constant (N/m) | 1000 ln β at 300 K | At 600 K |
| --- | --- | --- | --- | --- | --- | --- | --- | --- |
| O | 2 | 1.671 | 48.758 | 60.272 | 89.845 | 330 | 48.91 | 13.98 |
| O | 2 | 1.708 | 47.933 | 59.531 | 89.308 | 314 | 47.23 | 13.37 |
| O | 2 | 1.696 | 46.564 | 58.805 | 88.920 | 304 | 45.57 | 12.93 |
| O | 2 | 1.658 | 45.387 | 59.593 | 89.851 | 336 | 47.36 | 13.99 |
| O | 2 | 1.686 | 45.202 | 58.800 | 89.190 | 315 | 45.56 | 13.24 |
| O | 2 | 1.689 | 47.247 | 59.310 | 89.247 | 313 | 46.72 | 13.30 |
| O | 2 | 1.743 | 44.297 | 58.231 | 88.846 | 306 | 44.27 | 12.85 |
| O | 2 | 1.693 | 45.211 | 57.469 | 88.061 | 280 | 42.53 | 11.95 |
| O | 2 | 1.639 | 44.352 | 58.032 | 88.696 | 301 | 43.81 | 12.67 |
| O | 2 | 1.732 | 44.146 | 58.276 | 88.930 | 309 | 44.37 | 12.94 |
| O | 2 | 1.735 | 42.987 | 57.551 | 88.475 | 296 | 42.72 | 12.42 |
| O | 2 | 1.739 | 46.298 | 59.415 | 89.570 | 326 | 46.96 | 13.67 |
| O | 2 | 1.683 | 46.624 | 58.866 | 89.018 | 308 | 45.71 | 13.04 |
| O | 2 | 1.628 | 43.448 | 58.246 | 89.004 | 312 | 44.30 | 13.03 |
| O | 2 | 1.669 | 45.350 | 58.614 | 88.981 | 308 | 45.14 | 13.00 |
| O | 2 | 1.714 | 47.313 | 58.441 | 88.534 | 291 | 44.74 | 12.49 |
| O | 2 | 1.742 | 43.302 | 57.611 | 88.465 | 295 | 42.86 | 12.41 |
| O | 2 | 1.737 | 44.375 | 58.247 | 88.876 | 307 | 44.30 | 12.88 |
| As | 2 | 1.639 | 32.242 | 50.334 | 84.024 | 806 | 5.89 | 1.65 |
| As | 2 | 1.658 | 31.292 | 50.062 | 83.876 | 788 | 5.75 | 1.61 |
| As | 2 | 1.628 | 32.232 | 50.509 | 84.156 | 825 | 5.98 | 1.68 |
| Eu | 1 | 2.258 | 11.920 | 40.292 | 78.331 | 188 | 0.38 | 0.10 |
| Eu | 1 | 2.246 | 11.917 | 40.313 | 78.342 | 191 | 0.39 | 0.10 |
| W | 2 | 1.732 | 18.783 | 43.872 | 80.390 | 866 | 1.07 | 0.30 |
| W | 2 | 1.735 | 18.634 | 43.843 | 80.371 | 859 | 1.06 | 0.29 |
| W | 2 | 1.737 | 18.797 | 43.862 | 80.378 | 861 | 1.06 | 0.30 |

## Limits

The motion is harmonic, so the peaks are symmetric. These values have no error bar of their own. With the force constants interpolated between the supercell's own wave vectors, S2 has imaginary modes down to 0.21i THz, which are left out of any sum that meets them. At q = (−1/21, 1/21, −1/7) in the conventional cell's reciprocal axes, interpolation gives 0.21i THz, and a supercell that holds that wave vector gives 0.34 THz. So that mode is an artefact of the interpolation. The potential has no spins, so magnetic order, its heat capacity and its coupling to the lattice are left out. No separate long-range electric term is added to the phonons, so the splitting of longitudinal from transverse optical modes is missing at Γ and rough near it. Neutrons are strongly absorbed by natural Eu, and that absorption is left out.
